# Infrared spectrum and reflectivity: LiCrGaCuCl6, polymorph F1

The nominal charges in LiCrGaCuCl6 are Li +1, Cr +3, Ga +1, Cu +1 and Cl -1.

The state of this polymorph that was run is F1-1.

## The lines

A vibration absorbs infrared light if it moves charge. Its dipole p is the sum over the atoms of the Born charge times the mass-weighted eigenvector over the root of the mass. The modes are from r²SCAN+rVV10 with a Hubbard U of 2.81 eV on Cr and the Born charges from HSE06, both in our DFT code. A line's strength, averaged over directions, is 974.88 |p|² in km/mol of cells, with p in e/√amu. For the strongest, at 214 cm⁻¹ (A), that is 974.88 × 0.38266 = 373.1 km/mol, or 186.5 for each of the cell's 2 formula units.

The log of the vibrations tells of the spins and the U.

| cm⁻¹ | µm | Symmetry | Strength (km/mol per formula unit) | Share of all (%) | Share along x, y, z (%) | Kinetic energy and motion |
| --- | --- | --- | --- | --- | --- | --- |
| 28.1 | 356.4 | A | 0.106 | 0.0 | 0 8 92 | Cu 79%, Cl 17% |
| 31.1 | 321.8 | A | 0.300 | 0.0 | 24 31 45 | Cl 57%, Cu 26% |
| 36.8 | 271.8 | A | 0.164 | 0.0 | 100 0 0 | Cu 42%, Cl 40% |
| 42.4 | 235.8 | A | 5.42 | 0.3 | 4 7 89 | Cl 52%, Cu 24%, Ga 18% |
| 44.7 | 223.7 | A | 1.05 | 0.1 | 11 5 84 | Cl 53%, Ga 21%, Cu 18% |
| 55.3 | 180.9 | A | 23.5 | 1.2 | 0 0 99 | Cu 59%, Cl 32% |
| 67.9 | 147.3 | A | 1.77 | 0.1 | 29 67 3 | Cl 75%, Cu 17% |
| 71.7 | 139.5 | A | 4.05 | 0.2 | 1 64 35 | Cl 81% |
| 78.7 | 127.1 | A | 6.72 | 0.3 | 45 46 9 | Cl 64% |
| 82.7 | 120.9 | A | 1.77 | 0.1 | 6 1 94 | Cl 60%, Cu 24% |
| 86.7 | 115.4 | A | 1.18 | 0.1 | 90 10 0 | Cl 49%, Cu 31%, Ga 16% |
| 91.3 | 109.5 | A | 3.02 | 0.2 | 27 10 62 | Cl 64% |
| 97.7 | 102.4 | A | 5.04 | 0.3 | 86 3 11 | Cl 64% |
| 101.6 | 98.4 | A | 1.42 | 0.1 | 0 61 39 | Cl 52%, Cu 19% |
| 103.4 | 96.7 | A | 9.15 | 0.5 | 39 10 51 | Cl 71% |
| 108.2 | 92.5 | A | 3.46 | 0.2 | 1 35 65 | Cr 44%, Cl 37% |
| 112.6 | 88.8 | A | 7.89 | 0.4 | 19 73 9 | Cl 54%, Cr 19%, Ga 16% |
| 114.8 | 87.1 | A | 4.18 | 0.2 | 9 59 32 | Cl 52%, Cr 22%, Cu 16% |
| 119.7 | 83.5 | A | 1.74 | 0.1 | 1 63 36 | Cl 75% |
| 122.9 | 81.4 | A | 18.1 | 0.9 | 3 6 92 | Cl 68%, Ga 16% |
| 126.0 | 79.3 | A | 5.94 | 0.3 | 4 19 77 | Cl 84% |
| 130.5 | 76.7 | A | 17.6 | 0.9 | 0 1 99 | Cl 76%, Cr 15% |
| 134.3 | 74.5 | A | 85.3 | 4.4 | 5 10 85 | Cl 71% |
| 140.5 | 71.2 | A | 3.33 | 0.2 | 65 29 6 | Cl 67%, Ga 16% |
| 144.2 | 69.3 | A | 1.46 | 0.1 | 1 90 9 | Cl 69% |
| 148.8 | 67.2 | A | 5.86 | 0.3 | 11 39 50 | Cl 75%, Ga 15% |
| 154.4 | 64.8 | A | 16.1 | 0.8 | 29 66 5 | Cl 72%, Cr 23% |
| 161.6 | 61.9 | A | 11.6 | 0.6 | 53 42 5 | Cl 85% |
| 165.4 | 60.4 | A | 47.1 | 2.4 | 15 84 0 | Cl 65%, Cr 31% |
| 181.0 | 55.3 | A | 4.91 | 0.3 | 0 100 0 | Cl 82% |
| 183.0 | 54.6 | A | 2.10 | 0.1 | 8 91 0 | Cl 82% |
| 187.0 | 53.5 | A | 13.5 | 0.7 | 23 69 9 | Cl 77% |
| 189.4 | 52.8 | A | 17.4 | 0.9 | 17 2 81 | Cl 89% |
| 199.7 | 50.1 | A | 8.10 | 0.4 | 10 52 38 | Cl 89% |
| 201.9 | 49.5 | A | 20.7 | 1.1 | 12 88 0 | Li 62%, Cl 37% |
| 210.5 | 47.5 | A | 60.5 | 3.1 | 0 99 1 | Cl 68%; stretches Cu–Cl |
| 214.3 | 46.7 | A | 187 | 9.7 | 33 65 2 | Li 64%, Cl 28% |
| 231.2 | 43.3 | A | 151 | 7.8 | 88 8 4 | Li 63%, Cl 30% |
| 234.6 | 42.6 | A | 11.6 | 0.6 | 0 100 0 | Cl 63%, Ga 18% |
| 235.6 | 42.4 | A | 83.3 | 4.3 | 43 52 5 | Cl 54%, Li 22% |
| 237.5 | 42.1 | A | 39.2 | 2.0 | 96 4 0 | Cl 54%, Cu 21%, Ga 18%; stretches Cu–Cl |
| 245.6 | 40.7 | A | 30.7 | 1.6 | 29 38 33 | Cl 65%, Li 21% |
| 253.6 | 39.4 | A | 46.2 | 2.4 | 8 9 84 | Cl 57%, Li 34% |
| 266.7 | 37.5 | A | 57.5 | 3.0 | 30 21 48 | Cl 57%, Li 18%, Cr 17% |
| 270.6 | 37.0 | A | 17.2 | 0.9 | 0 1 99 | Cl 80% |
| 273.1 | 36.6 | A | 154 | 8.0 | 56 2 41 | Cl 54%, Cr 23% |
| 274.6 | 36.4 | A | 14.0 | 0.7 | 17 9 75 | Li 51%, Cl 39% |
| 292.2 | 34.2 | A | 172 | 9.0 | 0 21 79 | Cl 69% |
| 299.6 | 33.4 | A | 62.9 | 3.3 | 18 47 35 | Cl 66%, Ga 25%; stretches Ga–Cl |
| 303.5 | 32.9 | A | 6.82 | 0.4 | 95 5 0 | Cl 56%, Cr 26% |
| 309.4 | 32.3 | A | 68.3 | 3.6 | 14 15 71 | Cl 58%, Ga 17%; stretches Ga–Cl |
| 314.7 | 31.8 | A | 183 | 9.5 | 78 7 16 | Cl 57%, Ga 23%; stretches Ga–Cl |
| 318.4 | 31.4 | A | 2.95 | 0.2 | 35 1 63 | Cl 58%, Cr 34% |
| 323.7 | 30.9 | A | 93.5 | 4.9 | 4 18 78 | Li 56%, Cl 30% |
| 329.7 | 30.3 | A | 97.5 | 5.1 | 1 99 0 | Cl 71%, Ga 28%; stretches Ga–Cl |
| 340.8 | 29.3 | A | 13.5 | 0.7 | 2 75 23 | Cr 41%, Cl 40%, Li 17% |
| 364.7 | 27.4 | A | 9.17 | 0.5 | 16 1 82 | Cl 51%, Ga 44%; stretches Ga–Cl |

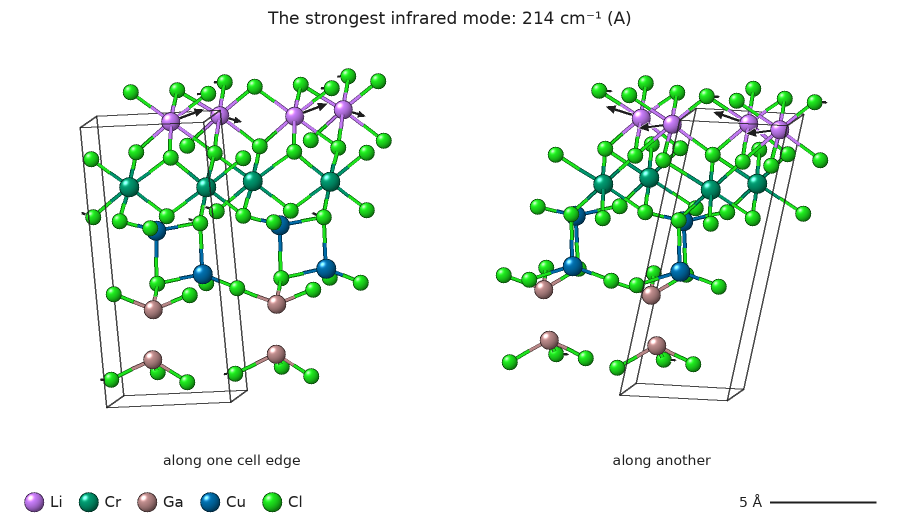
The strongest infrared mode of polymorph F1 of LiCrGaCuCl6, at 214 cm⁻¹ (A). Its kinetic energy and motion: Li 64%, Cl 28%. The arrows give the atoms' displacements, much enlarged and seen along two edges of the cell. Those under 15% of the largest are left out.

## The spectrum

A line's oscillator tensor is S(αβ) = 4π(e²/4πε₀) p(α) p(β)/V, with e²/4πε₀ = 14.400 eV Å and V = 451.23 Å³, times 521.47² to put it in cm⁻². With ε∞, from the permittivity's run, in the last row:

| cm⁻¹ | S xx | yy | zz | yz | xz | xy |
| --- | --- | --- | --- | --- | --- | --- |
| 28.1 | 0 | 2 | 22 | -6 | 0 | 0 |
| 31.1 | 16 | 21 | 30 | -25 | -22 | 18 |
| 36.8 | 37 | 0 | 0 | 0 | 1 | -1 |
| 42.4 | 46 | 89 | 1079 | 310 | -222 | -64 |
| 44.7 | 26 | 12 | 198 | 48 | 71 | 17 |
| 55.3 | 22 | 7 | 5236 | 187 | -340 | -12 |
| 67.9 | 115 | 266 | 14 | 60 | 40 | 175 |
| 71.7 | 8 | 577 | 321 | 430 | -50 | -68 |
| 78.7 | 676 | 692 | 136 | -306 | 303 | -684 |
| 82.7 | 23 | 2 | 370 | -30 | -92 | 7 |
| 86.7 | 238 | 25 | 0 | 0 | -2 | -78 |
| 91.3 | 185 | 69 | 421 | 170 | -279 | -113 |
| 97.7 | 967 | 35 | 125 | -66 | -348 | 184 |
| 101.6 | 0 | 194 | 125 | 156 | -4 | -5 |
| 103.4 | 804 | 200 | 1043 | 456 | 916 | 401 |
| 108.2 | 4 | 270 | 500 | 367 | 46 | 34 |
| 112.6 | 334 | 1280 | 151 | 439 | 225 | 654 |
| 114.8 | 87 | 549 | 300 | -406 | 162 | -219 |
| 119.7 | 5 | 245 | 138 | 184 | 27 | 35 |
| 122.9 | 112 | 225 | 3711 | 913 | 644 | 159 |
| 126.0 | 54 | 256 | 1019 | 511 | 235 | 118 |
| 130.5 | 1 | 28 | 3915 | 332 | 56 | 5 |
| 134.3 | 920 | 1970 | 16187 | 5646 | 3859 | 1346 |
| 140.5 | 485 | 214 | 46 | 100 | 150 | 322 |
| 144.2 | 5 | 292 | 29 | -92 | 12 | -37 |
| 148.8 | 149 | 507 | 655 | 576 | 313 | 275 |
| 154.4 | 1050 | 2378 | 184 | 661 | 439 | 1580 |
| 161.6 | 1383 | 1082 | 131 | 377 | 426 | 1223 |
| 165.4 | 1618 | 8880 | 35 | 561 | 240 | 3791 |
| 181.0 | 1 | 1096 | 1 | 40 | -1 | -27 |
| 183.0 | 40 | 429 | 0 | 10 | -3 | -131 |
| 187.0 | 695 | 2072 | 257 | 730 | 423 | 1200 |
| 189.4 | 644 | 85 | 3168 | -518 | 1428 | -233 |
| 199.7 | 178 | 937 | 697 | 808 | 352 | 408 |
| 201.9 | 542 | 4084 | 0 | -28 | 10 | -1488 |
| 210.5 | 37 | 13422 | 75 | 1001 | 52 | 701 |
| 214.3 | 13768 | 27123 | 838 | 4768 | 3397 | 19325 |
| 231.2 | 29685 | 2795 | 1268 | -1883 | 6135 | -9109 |
| 234.6 | 1 | 2590 | 1 | 58 | -1 | -46 |
| 235.6 | 8026 | 9619 | 1002 | 3104 | -2836 | -8787 |
| 237.5 | 8462 | 310 | 7 | -46 | -242 | 1619 |
| 245.6 | 1969 | 2609 | 2296 | 2448 | -2126 | -2266 |
| 253.6 | 794 | 896 | 8656 | 2785 | -2622 | -843 |
| 266.7 | 3903 | 2733 | 6225 | 4124 | -4929 | -3266 |
| 270.6 | 10 | 30 | 3814 | 340 | -194 | -17 |
| 273.1 | 19398 | 822 | 14156 | -3411 | -16571 | 3993 |
| 274.6 | 527 | 268 | 2335 | -790 | -1110 | 376 |
| 292.2 | 25 | 8053 | 30413 | -15650 | -873 | 449 |
| 299.6 | 2490 | 6629 | 4958 | -5733 | 3513 | -4063 |
| 303.5 | 1453 | 73 | 0 | 5 | -22 | -326 |
| 309.4 | 2083 | 2362 | 10844 | 5061 | -4753 | -2218 |
| 314.7 | 31867 | 2705 | 6385 | -4156 | 14264 | -9284 |
| 318.4 | 231 | 9 | 419 | -63 | 311 | -47 |
| 323.7 | 888 | 3805 | 16219 | -7856 | -3796 | 1838 |
| 329.7 | 117 | 21685 | 2 | -221 | -16 | 1595 |
| 340.8 | 63 | 2275 | 689 | 1252 | 209 | 380 |
| 364.7 | 337 | 27 | 1686 | 214 | -754 | -96 |
| ε∞ | 3.263 | 3.237 | 3.226 | -0.029 | -0.007 | -0.031 |

Each line is a damped oscillator, which adds S/(ω₀² − ω² − iγω) to ε∞. A harmonic calculation gives no γ, so for drawing and tabulating the curves it is set to 3 cm⁻¹ plus 2% of ω₀, which is a setting and not a result. The peaks' heights rest on that, and their areas don't. With the complex index N = √ε, the reflectivity at normal incidence is |(N − 1)/(N + 1)|² and the absorption coefficient is 4πω Im N, with ω in cm⁻¹. Where a line is strong enough for its longitudinal frequency to lie well above it compared with the damping, the real part of the permittivity along its polarisation is negative over much of the range between the two, so light of that polarisation is strongly reflected there (a reststrahlen band), with a peak reflectivity that depends on the assumed damping. The permittivity has off-diagonal entries, which mix the polarisations, so these curves from its diagonal are approximate.

| cm⁻¹ | ε xx (real, imaginary) | ε yy (real, imaginary) | ε zz (real, imaginary) | Reflectivity along x, y, z (%) | Mean absorption (cm⁻¹) |
| --- | --- | --- | --- | --- | --- |
| 4 | 5.98, 0.00 | 6.48, 0.00 | 9.08, 0.02 | 17.6 19.0 25.2 | 0.0795 |
| 8 | 5.99, 0.01 | 6.49, 0.01 | 9.14, 0.04 | 17.6 19.0 25.3 | 0.328 |
| 12 | 6.01, 0.01 | 6.51, 0.01 | 9.24, 0.07 | 17.7 19.1 25.5 | 0.782 |
| 16 | 6.03, 0.01 | 6.54, 0.02 | 9.39, 0.10 | 17.7 19.2 25.8 | 1.52 |
| 20 | 6.06, 0.02 | 6.57, 0.03 | 9.62, 0.14 | 17.8 19.3 26.3 | 2.75 |
| 24 | 6.10, 0.03 | 6.63, 0.04 | 9.97, 0.23 | 17.9 19.4 26.9 | 5.23 |
| 28 | 6.18, 0.07 | 6.70, 0.10 | 10.36, 0.56 | 18.2 19.6 27.7 | 14.3 |
| 32 | 6.14, 0.18 | 6.61, 0.20 | 10.71, 0.69 | 18.1 19.4 28.3 | 24.1 |
| 36 | 6.22, 0.30 | 6.73, 0.11 | 11.91, 0.93 | 18.3 19.7 30.4 | 32.7 |
| 40 | 6.15, 0.24 | 6.94, 0.28 | 14.18, 3.26 | 18.1 20.3 34.5 | 89.0 |
| 44 | 5.98, 0.35 | 6.49, 0.44 | 8.71, 5.66 | 17.6 19.1 29.6 | 198 |
| 48 | 6.01, 0.13 | 6.64, 0.15 | 11.17, 2.76 | 17.7 19.4 30.0 | 93.2 |
| 52 | 6.17, 0.11 | 6.84, 0.12 | 16.61, 7.04 | 18.2 20.0 39.2 | 194 |
| 56 | 6.22, 0.17 | 7.02, 0.16 | -0.88, 20.50 | 18.3 20.4 54.9 | 782 |
| 60 | 6.37, 0.12 | 7.29, 0.22 | -1.27, 3.83 | 18.7 21.1 36.3 | 425 |
| 64 | 6.59, 0.21 | 7.74, 0.47 | 2.37, 1.46 | 19.3 22.2 8.2 | 155 |
| 68 | 6.59, 0.55 | 7.79, 1.54 | 4.31, 1.08 | 19.4 22.9 13.1 | 182 |
| 72 | 6.75, 0.40 | 6.67, 2.24 | 4.82, 1.57 | 19.8 21.1 15.4 | 258 |
| 76 | 7.31, 0.96 | 6.85, 1.34 | 5.52, 0.87 | 21.4 20.5 16.6 | 196 |
| 80 | 5.80, 1.61 | 5.53, 1.68 | 6.15, 1.13 | 18.2 17.5 18.6 | 305 |
| 84 | 6.22, 0.78 | 6.00, 0.53 | 5.99, 1.23 | 18.5 17.8 18.2 | 181 |
| 88 | 6.25, 0.92 | 6.49, 0.39 | 6.85, 0.88 | 18.7 19.1 20.2 | 159 |
| 92 | 6.51, 1.00 | 6.79, 0.43 | 6.92, 1.42 | 19.4 19.9 20.8 | 211 |
| 96 | 7.02, 1.79 | 7.19, 0.43 | 7.62, 1.04 | 21.4 20.9 22.2 | 243 |
| 100 | 5.62, 1.77 | 7.62, 0.77 | 8.53, 1.60 | 17.9 22.1 24.5 | 327 |
| 104 | 5.05, 1.87 | 7.52, 1.10 | 7.78, 2.84 | 16.6 22.0 24.2 | 484 |
| 108 | 5.25, 0.74 | 7.98, 1.46 | 8.04, 2.17 | 15.7 23.3 24.0 | 361 |
| 112 | 5.65, 0.91 | 7.81, 2.94 | 9.03, 1.89 | 17.0 24.4 25.7 | 478 |
| 116 | 5.48, 0.58 | 5.98, 2.04 | 10.35, 2.39 | 16.3 19.2 28.4 | 439 |
| 120 | 5.89, 0.40 | 6.57, 1.33 | 12.78, 4.58 | 17.4 19.8 33.5 | 488 |
| 124 | 6.12, 0.48 | 6.96, 1.21 | 10.44, 8.28 | 18.1 20.7 35.0 | 793 |
| 128 | 6.43, 0.49 | 7.42, 1.16 | 12.21, 9.05 | 18.9 21.8 37.3 | 821 |
| 132 | 6.85, 1.00 | 8.23, 2.09 | 10.74, 17.95 | 20.3 24.3 46.7 | 1552 |
| 136 | 6.05, 1.25 | 6.40, 2.42 | -8.10, 16.98 | 18.4 20.8 62.1 | 2501 |
| 140 | 6.20, 1.06 | 7.06, 1.38 | -5.84, 5.03 | 18.6 21.1 63.7 | 1802 |
| 144 | 6.28, 0.67 | 7.78, 1.41 | -2.32, 2.38 | 18.6 22.8 50.6 | 1246 |
| 148 | 6.80, 0.74 | 8.53, 1.78 | -0.47, 1.94 | 20.0 24.6 26.4 | 964 |
| 152 | 7.22, 1.18 | 9.25, 2.70 | 0.29, 1.26 | 21.3 26.8 12.6 | 870 |
| 156 | 6.77, 1.57 | 8.23, 3.48 | 1.14, 0.87 | 20.6 25.8 3.5 | 834 |
| 160 | 7.17, 1.95 | 9.75, 3.94 | 1.89, 0.66 | 21.9 28.8 3.7 | 815 |
| 164 | 6.23, 2.47 | 8.99, 8.37 | 2.40, 0.54 | 20.5 34.1 5.2 | 1335 |
| 168 | 5.35, 1.48 | 2.39, 5.83 | 2.90, 0.43 | 16.8 27.3 7.0 | 1295 |
| 172 | 6.00, 0.71 | 4.03, 2.32 | 3.39, 0.39 | 17.9 15.1 8.9 | 581 |
| 176 | 6.63, 0.55 | 5.86, 1.70 | 3.87, 0.42 | 19.5 18.4 10.8 | 414 |
| 180 | 7.21, 0.60 | 7.06, 2.31 | 4.41, 0.57 | 21.0 22.0 12.8 | 510 |
| 184 | 7.77, 0.92 | 7.31, 2.69 | 5.04, 1.05 | 22.5 23.0 15.3 | 684 |
| 188 | 7.79, 1.45 | 7.15, 2.91 | 4.91, 2.55 | 22.8 23.1 17.7 | 1063 |
| 192 | 7.86, 1.11 | 8.25, 2.15 | 3.12, 1.91 | 22.8 24.4 11.7 | 874 |
| 196 | 8.69, 1.05 | 10.27, 2.77 | 3.64, 0.99 | 24.6 28.6 10.7 | 709 |
| 200 | 9.56, 1.49 | 11.77, 5.28 | 3.91, 0.98 | 26.5 32.9 11.6 | 1036 |
| 204 | 10.42, 1.92 | 11.78, 6.77 | 4.16, 0.62 | 28.3 34.4 12.0 | 1195 |
| 208 | 12.16, 3.10 | 14.73, 11.52 | 4.65, 0.56 | 31.7 41.3 13.6 | 1725 |
| 212 | 13.19, 7.41 | 8.55, 20.81 | 5.00, 0.79 | 36.4 49.8 15.0 | 3375 |
| 216 | 7.00, 8.70 | -6.18, 17.57 | 4.93, 0.83 | 33.7 59.5 14.7 | 4661 |
| 220 | 8.12, 4.95 | -5.47, 6.98 | 5.30, 0.60 | 27.8 58.2 15.7 | 3356 |
| 224 | 11.78, 5.80 | -1.66, 4.04 | 5.83, 0.65 | 33.4 39.5 17.3 | 2526 |
| 228 | 14.80, 12.40 | 1.30, 4.17 | 6.37, 1.00 | 42.2 22.9 19.1 | 2805 |
| 232 | 4.57, 20.54 | 2.21, 6.61 | 6.40, 1.53 | 51.0 30.1 19.6 | 4581 |
| 236 | -2.68, 15.39 | -1.45, 8.29 | 6.45, 1.56 | 53.1 43.2 19.8 | 5486 |
| 240 | -5.42, 8.60 | -2.75, 4.28 | 7.05, 1.50 | 56.8 47.6 21.2 | 5078 |
| 244 | -3.00, 4.71 | -1.34, 3.07 | 7.80, 2.30 | 48.7 36.9 23.6 | 4099 |
| 248 | -1.39, 3.13 | -1.08, 2.29 | 7.96, 3.02 | 37.4 35.0 24.7 | 3556 |
| 252 | 0.32, 2.33 | -0.19, 1.64 | 8.03, 4.90 | 18.4 21.6 27.6 | 2952 |
| 256 | 1.64, 2.04 | 0.42, 1.29 | 5.75, 4.45 | 10.7 11.2 23.7 | 2418 |
| 260 | 3.20, 2.18 | 1.25, 1.13 | 7.01, 3.31 | 12.9 5.1 23.4 | 1805 |
| 264 | 4.70, 3.45 | 1.91, 1.55 | 8.75, 4.75 | 19.6 7.9 28.4 | 2270 |
| 268 | 4.93, 5.69 | 1.59, 1.85 | 8.24, 7.49 | 26.2 9.6 32.2 | 3364 |
| 272 | 2.92, 9.26 | 1.76, 1.45 | 5.63, 10.05 | 36.1 7.2 36.3 | 4636 |
| 276 | -2.48, 6.64 | 2.09, 1.17 | 1.49, 7.34 | 45.4 6.3 33.4 | 4982 |
| 280 | -1.70, 3.02 | 2.78, 1.04 | 3.06, 4.36 | 40.7 7.9 21.4 | 3493 |
| 284 | -0.18, 1.79 | 3.62, 1.33 | 5.68, 4.44 | 21.8 11.4 23.6 | 2635 |
| 288 | 1.06, 1.40 | 4.42, 2.38 | 7.84, 7.65 | 7.5 16.2 32.2 | 2878 |
| 292 | 2.17, 1.42 | 3.59, 4.17 | 3.46, 13.25 | 7.6 20.8 43.0 | 4524 |
| 296 | 3.20, 1.88 | 2.45, 3.75 | -1.83, 8.92 | 11.8 19.1 45.2 | 4776 |
| 300 | 3.72, 2.75 | 1.67, 3.82 | -1.17, 6.13 | 15.9 20.4 38.9 | 4669 |
| 304 | 4.27, 3.35 | 1.44, 2.59 | 0.25, 4.90 | 18.7 14.4 29.6 | 4024 |
| 308 | 5.36, 4.99 | 2.15, 2.39 | 1.06, 6.16 | 24.6 12.6 31.0 | 4299 |
| 312 | 4.80, 9.25 | 2.40, 2.51 | -0.41, 6.24 | 34.9 13.2 35.9 | 5532 |
| 316 | -2.51, 10.74 | 2.63, 2.60 | -0.88, 5.48 | 48.9 13.8 36.4 | 6785 |
| 320 | -4.73, 5.30 | 3.43, 2.95 | -0.38, 5.47 | 57.7 16.2 34.0 | 6549 |
| 324 | -3.61, 2.75 | 3.80, 4.60 | -2.42, 6.50 | 60.5 22.4 45.1 | 7085 |
| 328 | -2.57, 1.59 | 2.39, 7.17 | -3.95, 3.72 | 61.8 31.5 57.9 | 7480 |
| 332 | -1.74, 1.01 | -2.06, 6.28 | -3.03, 1.92 | 60.7 43.2 62.5 | 7327 |
| 336 | -1.11, 0.70 | -2.34, 3.21 | -2.08, 1.24 | 56.8 46.7 61.1 | 6158 |
| 340 | -0.63, 0.53 | -1.66, 2.14 | -1.44, 0.98 | 49.3 43.8 56.0 | 5115 |
| 344 | -0.26, 0.41 | -1.33, 1.36 | -1.03, 0.73 | 37.9 46.1 53.8 | 4257 |
| 348 | 0.04, 0.33 | -0.79, 0.81 | -0.60, 0.54 | 21.2 44.1 47.7 | 3206 |
| 352 | 0.30, 0.28 | -0.32, 0.54 | -0.22, 0.45 | 8.4 34.9 33.6 | 2242 |
| 356 | 0.52, 0.25 | 0.04, 0.40 | 0.11, 0.43 | 3.1 19.6 15.7 | 1484 |
| 360 | 0.71, 0.24 | 0.33, 0.31 | 0.38, 0.50 | 1.2 7.5 6.9 | 1123 |
| 364 | 0.83, 0.25 | 0.56, 0.25 | 0.42, 0.66 | 0.7 2.7 7.0 | 1114 |
| 368 | 0.92, 0.21 | 0.74, 0.21 | 0.34, 0.50 | 0.3 0.9 7.8 | 917 |
| 372 | 1.04, 0.16 | 0.90, 0.18 | 0.49, 0.31 | 0.2 0.3 3.9 | 597 |
| 376 | 1.16, 0.13 | 1.05, 0.15 | 0.67, 0.22 | 0.2 0.1 1.4 | 422 |
| 380 | 1.27, 0.11 | 1.17, 0.13 | 0.83, 0.18 | 0.4 0.2 0.4 | 329 |
| 384 | 1.37, 0.10 | 1.28, 0.12 | 0.96, 0.15 | 0.7 0.4 0.1 | 271 |
| 388 | 1.45, 0.09 | 1.38, 0.10 | 1.08, 0.13 | 0.9 0.7 0.1 | 231 |
| 392 | 1.53, 0.08 | 1.46, 0.09 | 1.19, 0.11 | 1.2 0.9 0.3 | 202 |
| 396 | 1.60, 0.08 | 1.54, 0.08 | 1.28, 0.10 | 1.4 1.2 0.4 | 179 |
| 400 | 1.67, 0.07 | 1.61, 0.08 | 1.37, 0.09 | 1.6 1.4 0.6 | 160 |
| 404 | 1.73, 0.06 | 1.68, 0.07 | 1.45, 0.08 | 1.9 1.7 0.9 | 145 |
| 408 | 1.79, 0.06 | 1.74, 0.06 | 1.52, 0.08 | 2.1 1.9 1.1 | 132 |
| 412 | 1.84, 0.06 | 1.80, 0.06 | 1.59, 0.07 | 2.3 2.1 1.3 | 121 |
| 416 | 1.89, 0.05 | 1.85, 0.05 | 1.65, 0.06 | 2.5 2.3 1.6 | 112 |
| 420 | 1.94, 0.05 | 1.90, 0.05 | 1.70, 0.06 | 2.7 2.5 1.8 | 103 |
| 424 | 1.98, 0.05 | 1.95, 0.05 | 1.76, 0.06 | 2.9 2.7 2.0 | 96.3 |
| 428 | 2.02, 0.04 | 1.99, 0.04 | 1.81, 0.05 | 3.1 2.9 2.2 | 90.0 |

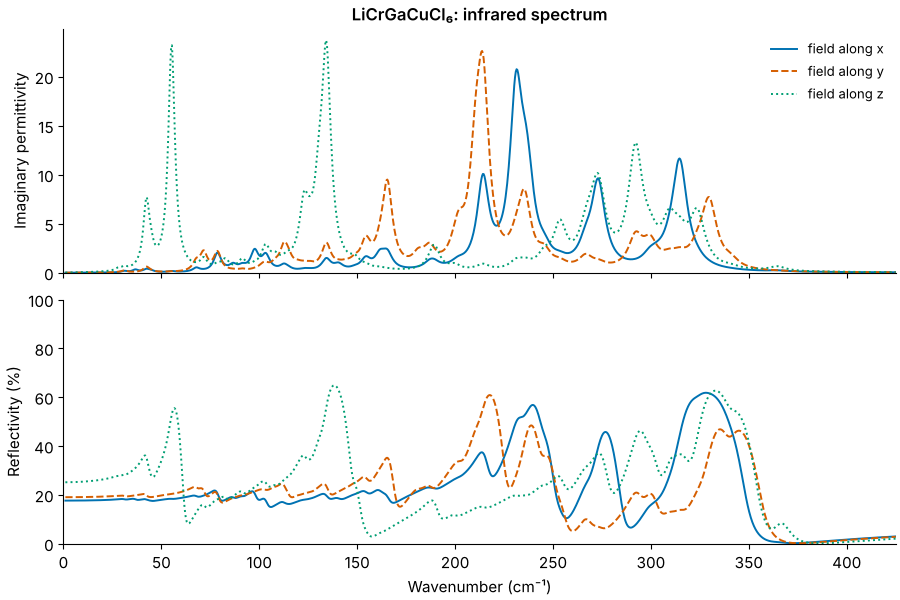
The imaginary permittivity (top) and the reflectivity at normal incidence (bottom) of polymorph F1 of LiCrGaCuCl6, for light polarised along each Cartesian axis. Each line has an assumed width of 3 cm⁻¹ plus 2% of its frequency.

Without damping, the widest bands of negative permittivity are 315–340 cm⁻¹ along x; 341–356 cm⁻¹ along y; 324–340 cm⁻¹ along z. Any weak mode's break ends a band here, so the whole band can be wider.

## Error bars

The whole strength is 1922 ± 2 km/mol per formula unit. Worked out again, it changes by 1.2 with the field's response from the other k-mesh.

The error bars are numerical, and rounded up. They leave out the functional's own error, which is usually the larger, and all effects of temperature.

## Limits

Widths are assumed. Overtones, combinations, free carriers and the shifts that a powder's grains cause are left out.
